# The statistical mechanics of Eu3LuMg

Eu3LuMg is treated as an alloy, with no charges. This works out the orderings within each of its polymorphs, which polymorph is lowest at each temperature, and whether it would split into other compounds. These energies come from a learned interatomic potential, not from DFT, and are for static structures at zero pressure. Heights are in meV per atom above the lowest state that the search found. A structure is given by its space group, its conventional cell in Å and degrees, and one atom of each site, with its Wyckoff position and fractional coordinates. Wave vectors and meshes refer to the primitive cell that was calculated, which isn't always the one printed. An atom's neighbours are those within 1.2 times the distance of its nearest, with each distance scaled by the two atoms' covalent radii, and any within the sum of those radii.

## Exchanges

The energy in eV to exchange two atoms and relax, from the cheapest to the dearest exchange tried:
In S1, in a cell of 60 atoms: Mg with Eu, 0.36 to 0.54; Mg with Lu, 0.40 to 0.82; Eu with Lu, 0.50 to 0.81.
In S2, in a cell of 60 atoms: Mg with Eu, 0.47 to 0.68; Mg with Lu, 0.28 to 0.74; Eu with Lu, 0.38 to 0.82.
In S3, in a cell of 60 atoms: Mg with Eu, 0.35 to 0.52; Mg with Lu, 0.34 to 0.80; Eu with Lu, 0.49 to 0.82.
In S4, in a cell of 60 atoms: Mg with Eu, 0.32 to 0.56; Mg with Lu, 0.33 to 0.79; Eu with Lu, 0.52 to 0.79.
In S5, in a cell of 60 atoms: Mg with Eu, 0.42 to 0.62; Mg with Lu, 0.21 to 0.73; Eu with Lu, 0.49 to 0.81.
In S6, in a cell of 60 atoms: Mg with Eu, 0.45 to 0.62; Mg with Lu, 0.28 to 0.73; Eu with Lu, 0.48 to 0.82.

## Framework F1

Framework F1 was taken from state S2. In its cell of 60 atoms, Mg and Lu share sites, which gives 2704156 arrangements. With the shared sites taken as alike it has space group Aem2, and 4 symmetry operations map the cell on itself. 2250 distinct ones were relaxed. A lattice cluster expansion proposed most of them, by importance sampling, but every energy is the potential's own.

At 300 K, kT = 0.02585 eV. For F1, the 10 largest terms g exp(−ΔE/kT), with ΔE in eV for the cell of 60 atoms above its lowest ordering, and g the number of arrangements that an ordering stands for:
1 × exp(−0.0000/0.02585) = 1
4 × exp(−0.2036/0.02585) = 0.001517
4 × exp(−0.2103/0.02585) = 0.001173
4 × exp(−0.2771/0.02585) = 8.858e-05
4 × exp(−0.2773/0.02585) = 8.776e-05
4 × exp(−0.2776/0.02585) = 8.695e-05
4 × exp(−0.2819/0.02585) = 7.357e-05
4 × exp(−0.2820/0.02585) = 7.323e-05
4 × exp(−0.2950/0.02585) = 4.425e-05
4 × exp(−0.3556/0.02585) = 4.255e-06
The other 2240 orderings add 1.565e-05.
Z = 1.003, so F = −kT ln Z = -0.0001 eV for the cell, or 0.00 meV/atom. The mean ΔE is 0.0007 eV, so S = ln Z + ⟨ΔE⟩/kT = 0.003 + 0.027 = 0.030 k for the cell, against ln 2704156 = 14.810 k for a random arrangement.

At 900 K, kT = 0.07756 eV. For F1, the 10 largest terms g exp(−ΔE/kT), with ΔE in eV for the cell of 60 atoms above its lowest ordering, and g the number of arrangements that an ordering stands for:
1 × exp(−0.0000/0.07756) = 1
4 × exp(−0.2036/0.07756) = 0.2896
4 × exp(−0.2103/0.07756) = 0.2657
4 × exp(−0.2771/0.07756) = 0.1123
4 × exp(−0.2773/0.07756) = 0.112
4 × exp(−0.2776/0.07756) = 0.1116
4 × exp(−0.2819/0.07756) = 0.1056
4 × exp(−0.2820/0.07756) = 0.1054
4 × exp(−0.2950/0.07756) = 0.08913
4 × exp(−0.3556/0.07756) = 0.04083
The other 2240 orderings add 0.8635.
Z = 3.096, so F = −kT ln Z = -0.0876 eV for the cell, or -1.46 meV/atom. The mean ΔE is 0.2444 eV, so S = ln Z + ⟨ΔE⟩/kT = 1.130 + 3.152 = 4.282 k for the cell, against ln 2704156 = 14.810 k for a random arrangement.

For F1 against temperature: the mean energy and the free energy of the arrangements (meV/atom above the lowest state, without vibrations), their entropy and heat capacity (k per atom), the lowest ordering's share, and the Warren–Cowley parameters of nearest shared sites (Mg-Lu), which are negative where unlike neighbours are commoner than by chance. Where the atoms' sizes differ much, that shell can miss the longer bonds, and since the parameters are normalised by the overall composition they can then pass their usual bounds. An ordering's symmetry copies count as arrangements here. A random arrangement's entropy is 0.247 k per atom.
100 K: E +0.1, F +0.1, S 0.000, C 0.000, lowest 100%, α 0.17
200 K: E +0.1, F +0.1, S 0.000, C 0.000, lowest 100%, α 0.17
300 K: E +0.1, F +0.1, S 0.001, C 0.004, lowest 100%, α 0.17
450 K: E +0.3, F 0.0, S 0.007, C 0.035, lowest 94%, α 0.16
600 K: E +1.1, F -0.2, S 0.024, C 0.089, lowest 77%, α 0.14
750 K: E +2.5, F -0.6, S 0.048, C 0.122, lowest 53%, α 0.12; 2.3% rests on samples worth 28 independent ones
900 K: E +4.1, F -1.4, S 0.071, C 0.133, lowest 32%, α 0.10; 7.5% rests on samples worth 58 independent ones
1050 K: E +5.9, F -2.5, S 0.092, C 0.137, lowest 19%, α 0.09; 16% rests on samples worth 102 independent ones
1200 K: E +7.7, F -3.8, S 0.111, C 0.138, lowest 11%, α 0.08; 27% rests on samples worth 154 independent ones
1500 K: E +11.2, F -7.0, S 0.141, C 0.133, lowest 3.7%, α 0.07; 50% rests on samples worth 266 independent ones
1800 K: E +14.5, F -11.0, S 0.164, C 0.120, lowest 1.4%, α 0.05; 67% rests on samples worth 363 independent ones

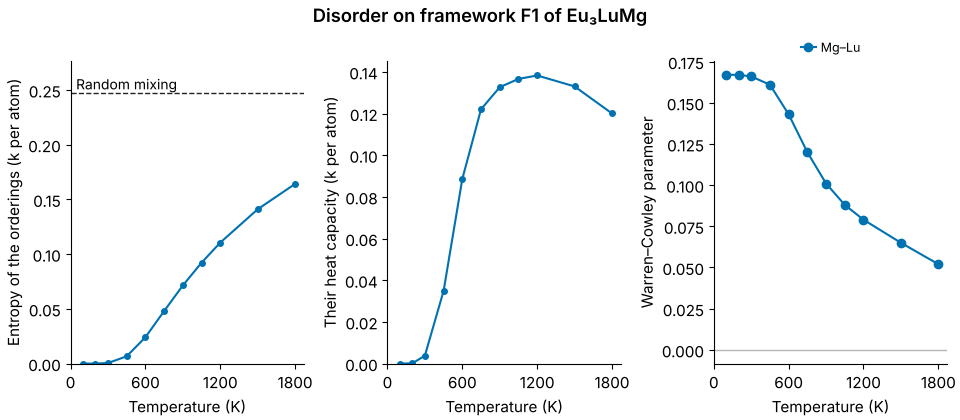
The orderings of framework F1 in equilibrium, without vibrations. Their entropy is 0.001 k per atom at 300 K and 0.071 at 900 K, against 0.247 for random mixing. A negative Warren–Cowley parameter means that unlike neighbours are commoner than by chance.

The lowest ordering of F1:
Cm; a 69.354, b 5.551, c 5.785, α 90.0, β 90.0, γ 90.0
Eu 2a 0.039 0.000 0.010
Eu 2a 0.241 0.000 0.507
Eu 2a 0.282 0.000 0.001
Eu 2a 0.160 0.000 0.507
Eu 2a 0.120 0.000 0.008
Eu 2a 0.201 0.000 0.008
Eu 2a 0.498 0.000 0.992
Eu 2a 0.079 0.000 0.508
Eu 2a 0.340 0.000 0.987
Eu 2a 0.039 0.500 0.506
Eu 2a 0.241 0.500 0.009
Eu 2a 0.282 0.500 0.516
Eu 2a 0.160 0.500 0.007
Eu 2a 0.120 0.500 0.508
Eu 2a 0.201 0.500 0.508
Eu 2a 0.498 0.500 0.525
Eu 2a 0.079 0.500 0.008
Eu 2a 0.340 0.500 0.530
Lu 2a 0.445 0.000 0.943
Lu 2a 0.394 0.000 0.943
Lu 2a 0.419 0.000 0.443
Lu 2a 0.445 0.500 0.574
Lu 2a 0.394 0.500 0.575
Lu 2a 0.419 0.500 0.075
Mg 2a 0.467 0.000 0.452
Mg 2a 0.311 0.000 0.487
Mg 2a 0.371 0.000 0.451
Mg 2a 0.467 0.500 0.065
Mg 2a 0.311 0.500 0.030
Mg 2a 0.371 0.500 0.066
Eu has 12 to 14 neighbours at 3.41–4.19 Å; Lu has 12 neighbours at 3.25–3.74 Å; Mg has 8 or 9 neighbours at 3.25–3.79 Å (uncounted ones from 3.56, among them Mg).
Volume 37.12 Å³/atom. Energy +0.1 meV/atom.

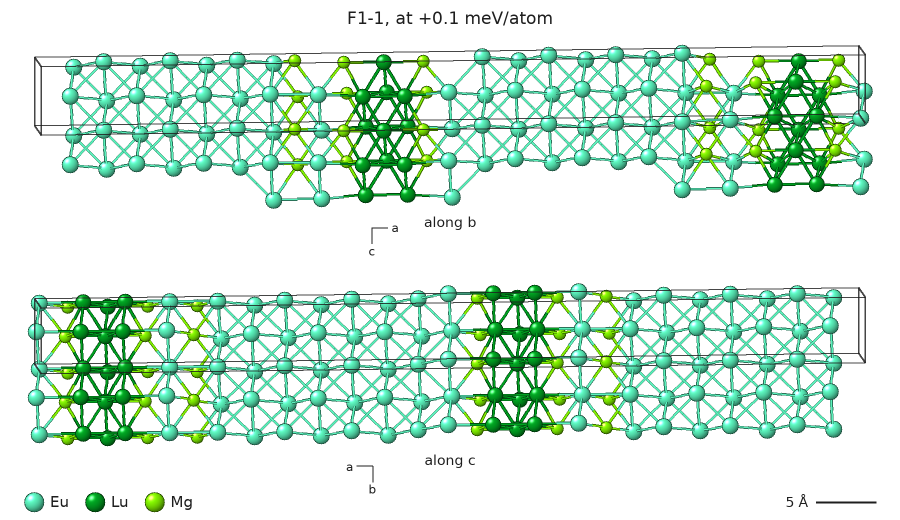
F1-1, at +0.1 meV/atom, seen along b (above) and along c (below), with its conventional cell outlined.

The special quasirandom structure of F1, relaxed:
P1; a 7.946, b 7.959, c 34.920, α 93.1, β 93.2, γ 91.7
Eu 0.978 0.985 0.923
Eu 0.627 0.133 0.516
Eu 0.866 0.863 0.437
Eu 0.668 0.173 0.680
Eu 0.938 0.943 0.762
Eu 0.896 0.902 0.598
Eu 0.255 0.232 0.006
Eu 0.708 0.215 0.843
Eu 0.332 0.327 0.316
Eu 0.479 0.982 0.923
Eu 0.625 0.633 0.516
Eu 0.350 0.870 0.436
Eu 0.668 0.673 0.680
Eu 0.438 0.943 0.762
Eu 0.398 0.903 0.598
Eu 0.244 0.771 0.004
Eu 0.708 0.711 0.843
Eu 0.304 0.846 0.319
Eu 0.476 0.483 0.926
Eu 0.128 0.633 0.517
Eu 0.354 0.356 0.436
Eu 0.167 0.673 0.680
Eu 0.438 0.443 0.761
Eu 0.398 0.404 0.598
Eu 0.758 0.754 0.004
Eu 0.207 0.711 0.843
Eu 0.847 0.812 0.317
Eu 0.980 0.482 0.926
Eu 0.127 0.134 0.518
Eu 0.858 0.367 0.437
Eu 0.167 0.173 0.680
Eu 0.938 0.443 0.761
Eu 0.896 0.403 0.598
Eu 0.735 0.252 0.004
Eu 0.208 0.215 0.843
Eu 0.825 0.353 0.317
Lu 0.306 0.250 0.114
Lu 0.607 0.089 0.373
Lu 0.586 0.036 0.260
Lu 0.487 0.549 0.065
Lu 0.244 0.823 0.113
Lu 0.499 0.579 0.164
Lu 0.582 0.608 0.375
Lu 0.036 0.502 0.065
Lu 0.068 0.515 0.164
Lu 0.742 0.312 0.113
Lu 0.762 0.343 0.213
Lu 0.034 0.092 0.256
Mg 0.549 0.986 0.070
Mg 0.335 0.270 0.209
Mg 0.578 0.007 0.163
Mg 0.269 0.848 0.209
Mg 0.525 0.603 0.259
Mg 0.807 0.755 0.115
Mg 0.828 0.772 0.212
Mg 0.102 0.588 0.377
Mg 0.096 0.552 0.256
Mg 0.979 0.046 0.069
Mg 0.996 0.076 0.163
Mg 0.075 0.112 0.373
Eu has 10 to 13 neighbours at 3.37–4.19 Å (uncounted ones from 3.60); Lu has 9 to 12 neighbours at 3.19–3.93 Å (uncounted ones from 3.49); Mg has 9 to 12 neighbours at 3.17–3.85 Å (uncounted ones from 3.35).
Volume 36.67 Å³/atom. Energy +41.7 meV/atom.

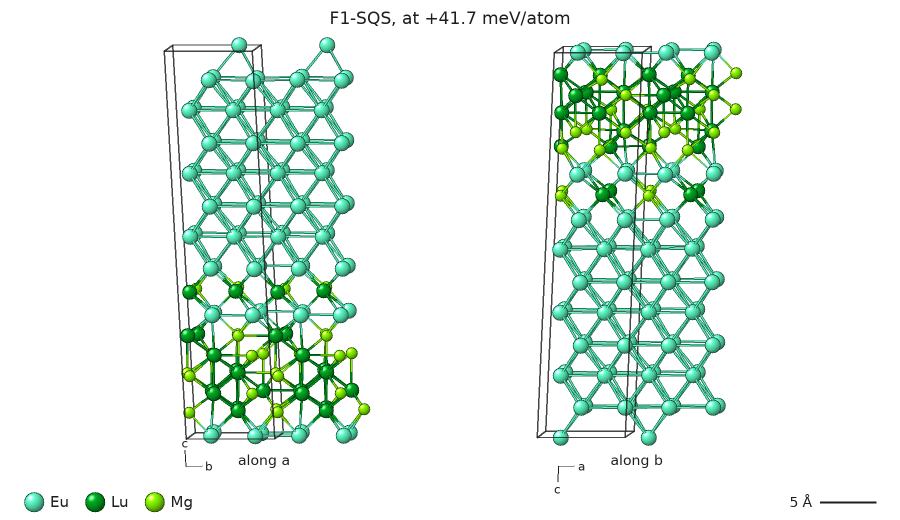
F1-SQS, at +41.7 meV/atom, seen along a (left) and along b (right), with its conventional cell outlined.

## Framework F2

Framework F2 was taken from state S5. In its cell of 60 atoms, Mg and Lu share sites, which gives 2704156 arrangements. With the shared sites taken as alike it has space group Aem2, and 4 symmetry operations map the cell on itself. 978 distinct ones were relaxed. A lattice cluster expansion proposed most of them, by importance sampling, but every energy is the potential's own.

At 300 K, kT = 0.02585 eV. For F2, the 10 largest terms g exp(−ΔE/kT), with ΔE in eV for the cell of 60 atoms above its lowest ordering, and g the number of arrangements that an ordering stands for:
1 × exp(−0.0000/0.02585) = 1
4 × exp(−0.2074/0.02585) = 0.001314
4 × exp(−0.2098/0.02585) = 0.001197
4 × exp(−0.2800/0.02585) = 7.924e-05
4 × exp(−0.2806/0.02585) = 7.742e-05
4 × exp(−0.2837/0.02585) = 6.846e-05
4 × exp(−0.2845/0.02585) = 6.658e-05
4 × exp(−0.2853/0.02585) = 6.445e-05
1.266 × exp(−0.2898/0.02585) = 1.715e-05
4 × exp(−0.3581/0.02585) = 3.851e-06
The other 968 orderings add 1.577e-05.
Z = 1.003, so F = −kT ln Z = -0.0001 eV for the cell, or 0.00 meV/atom. The mean ΔE is 0.0006 eV, so S = ln Z + ⟨ΔE⟩/kT = 0.003 + 0.025 = 0.027 k for the cell, against ln 2704156 = 14.810 k for a random arrangement.

At 900 K, kT = 0.07756 eV. For F2, the 10 largest terms g exp(−ΔE/kT), with ΔE in eV for the cell of 60 atoms above its lowest ordering, and g the number of arrangements that an ordering stands for:
1 × exp(−0.0000/0.07756) = 1
4 × exp(−0.2074/0.07756) = 0.276
4 × exp(−0.2098/0.07756) = 0.2676
4 × exp(−0.2800/0.07756) = 0.1082
4 × exp(−0.2806/0.07756) = 0.1074
4 × exp(−0.2837/0.07756) = 0.1031
4 × exp(−0.2845/0.07756) = 0.1021
4 × exp(−0.2853/0.07756) = 0.101
12.37 × exp(−0.4309/0.07756) = 0.04784
4 × exp(−0.3581/0.07756) = 0.0395
The other 968 orderings add 0.8478.
Z = 3.001, so F = −kT ln Z = -0.0852 eV for the cell, or -1.42 meV/atom. The mean ΔE is 0.2421 eV, so S = ln Z + ⟨ΔE⟩/kT = 1.099 + 3.122 = 4.221 k for the cell, against ln 2704156 = 14.810 k for a random arrangement.

For F2 against temperature: the mean energy and the free energy of the arrangements (meV/atom above the lowest state, without vibrations), their entropy and heat capacity (k per atom), the lowest ordering's share, and the Warren–Cowley parameters of nearest shared sites (Mg-Lu), which are negative where unlike neighbours are commoner than by chance. Where the atoms' sizes differ much, that shell can miss the longer bonds, and since the parameters are normalised by the overall composition they can then pass their usual bounds. An ordering's symmetry copies count as arrangements here. A random arrangement's entropy is 0.247 k per atom.
100 K: E +1.1, F +1.1, S 0.000, C 0.000, lowest 100%, α 0.16
200 K: E +1.1, F +1.1, S 0.000, C 0.000, lowest 100%, α 0.16
300 K: E +1.1, F +1.1, S 0.000, C 0.004, lowest 100%, α 0.16
450 K: E +1.3, F +1.1, S 0.006, C 0.033, lowest 95%, α 0.15
600 K: E +2.1, F +0.9, S 0.023, C 0.087, lowest 78%, α 0.14; 1.3% rests on samples worth 7 independent ones
750 K: E +3.5, F +0.5, S 0.047, C 0.123, lowest 54%, α 0.11; 5.4% rests on samples worth 12 independent ones
900 K: E +5.2, F -0.3, S 0.070, C 0.133, lowest 33%, α 0.10; 13% rests on samples worth 22 independent ones
1050 K: E +6.9, F -1.3, S 0.091, C 0.137, lowest 19%, α 0.08; 24% rests on samples worth 40 independent ones
1200 K: E +8.7, F -2.6, S 0.110, C 0.140, lowest 11%, α 0.07; 36% rests on samples worth 65 independent ones
1500 K: E +12.3, F -5.9, S 0.141, C 0.138, lowest 3.8%, α 0.06; 58% rests on samples worth 125 independent ones
1800 K: E +15.7, F -9.8, S 0.165, C 0.124, lowest 1.4%, α 0.04; 74% rests on samples worth 173 independent ones

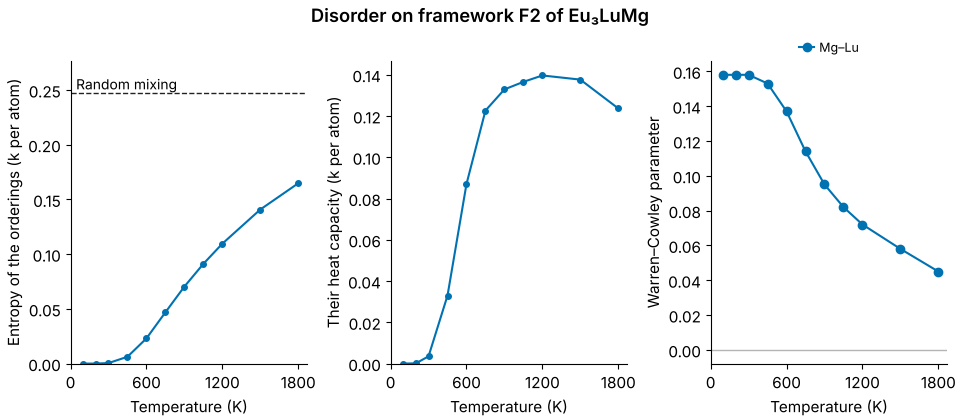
The orderings of framework F2 in equilibrium, without vibrations. Their entropy is 0.000 k per atom at 300 K and 0.070 at 900 K, against 0.247 for random mixing. A negative Warren–Cowley parameter means that unlike neighbours are commoner than by chance.

The lowest ordering of F2:
Aem2; a 5.787, b 5.560, c 69.234, α 90.0, β 90.0, γ 90.0
Eu 4c 0.751 0.750 0.042
Eu 4c 0.750 0.250 0.380
Eu 4c 0.750 0.750 0.420
Eu 4c 0.752 0.750 0.339
Eu 4c 0.750 0.250 0.001
Eu 4c 0.733 0.250 0.299
Eu 4c 0.750 0.250 0.461
Eu 4c 0.733 0.250 0.140
Eu 4c 0.753 0.750 0.100
Lu 4c 0.685 0.250 0.245
Lu 4c 0.685 0.250 0.194
Lu 4c 0.816 0.750 0.220
Mg 4c 0.746 0.250 0.071
Mg 4c 0.806 0.750 0.268
Mg 4c 0.806 0.750 0.171
Eu has 12 or 13 neighbours at 3.42–4.16 Å; Lu has 12 neighbours at 3.25–3.73 Å; Mg has 8 or 9 neighbours at 3.25–3.78 Å (uncounted ones from 3.57, among them Mg).
Volume 37.12 Å³/atom. Energy +1.1 meV/atom.

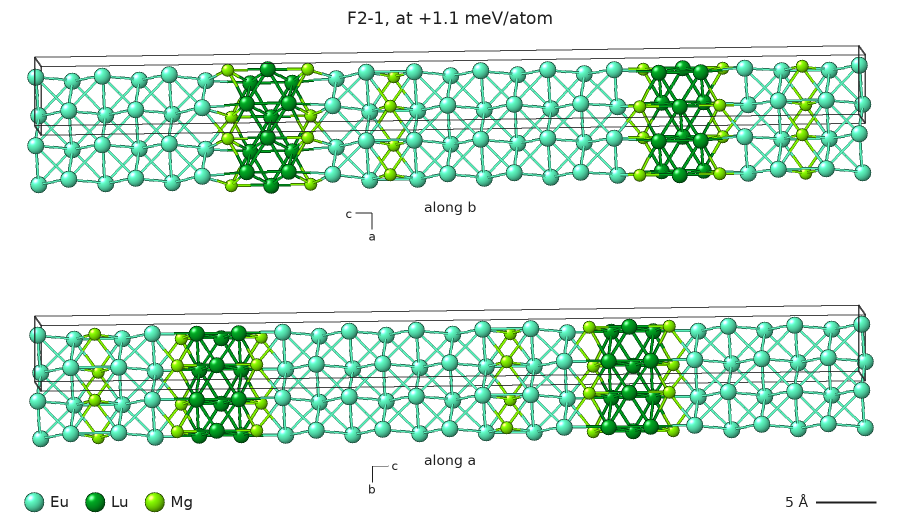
F2-1, at +1.1 meV/atom, seen along b (above) and along a (below), with its conventional cell outlined.

The special quasirandom structure of F2, relaxed:
P1; a 7.828, b 7.836, c 35.846, α 86.8, β 86.9, γ 89.3
Eu 0.225 0.480 0.082
Eu 0.308 0.560 0.759
Eu 0.038 0.290 0.840
Eu 0.076 0.331 0.678
Eu 0.002 0.249 0.000
Eu 0.343 0.598 0.601
Eu 0.270 0.520 0.920
Eu 0.929 0.169 0.282
Eu 0.197 0.450 0.201
Eu 0.737 0.481 0.077
Eu 0.809 0.560 0.759
Eu 0.038 0.790 0.840
Eu 0.077 0.833 0.678
Eu 0.002 0.750 0.000
Eu 0.848 0.609 0.597
Eu 0.768 0.520 0.921
Eu 0.947 0.687 0.282
Eu 0.703 0.449 0.208
Eu 0.736 0.980 0.078
Eu 0.809 0.061 0.759
Eu 0.539 0.790 0.839
Eu 0.579 0.830 0.680
Eu 0.496 0.751 0.002
Eu 0.843 0.096 0.597
Eu 0.768 0.020 0.921
Eu 0.423 0.681 0.284
Eu 0.703 0.947 0.206
Eu 0.224 0.980 0.083
Eu 0.308 0.061 0.759
Eu 0.538 0.290 0.840
Eu 0.581 0.330 0.678
Eu 0.496 0.250 0.002
Eu 0.359 0.101 0.601
Eu 0.270 0.020 0.920
Eu 0.429 0.182 0.284
Eu 0.198 0.951 0.200
Lu 0.120 0.352 0.535
Lu 0.851 0.099 0.490
Lu 0.121 0.363 0.439
Lu 0.147 0.885 0.535
Lu 0.900 0.657 0.489
Lu 0.664 0.415 0.438
Lu 0.705 0.434 0.344
Lu 0.486 0.711 0.142
Lu 0.377 0.634 0.387
Lu 0.487 0.219 0.142
Lu 0.607 0.388 0.534
Lu 0.429 0.171 0.387
Mg 0.946 0.220 0.142
Mg 0.875 0.114 0.394
Mg 0.131 0.389 0.346
Mg 0.947 0.711 0.142
Mg 0.935 0.686 0.393
Mg 0.582 0.841 0.535
Mg 0.353 0.623 0.483
Mg 0.613 0.859 0.438
Mg 0.667 0.889 0.344
Mg 0.411 0.134 0.484
Mg 0.163 0.919 0.440
Mg 0.163 0.940 0.346
Eu has 11 to 13 neighbours at 3.40–4.24 Å (uncounted ones from 3.61); Lu has 10 to 12 neighbours at 3.20–3.98 Å (uncounted ones from 3.42); Mg has 8 to 12 neighbours at 3.07–4.01 Å (uncounted ones from 3.36).
Volume 36.53 Å³/atom. Energy +40.3 meV/atom.

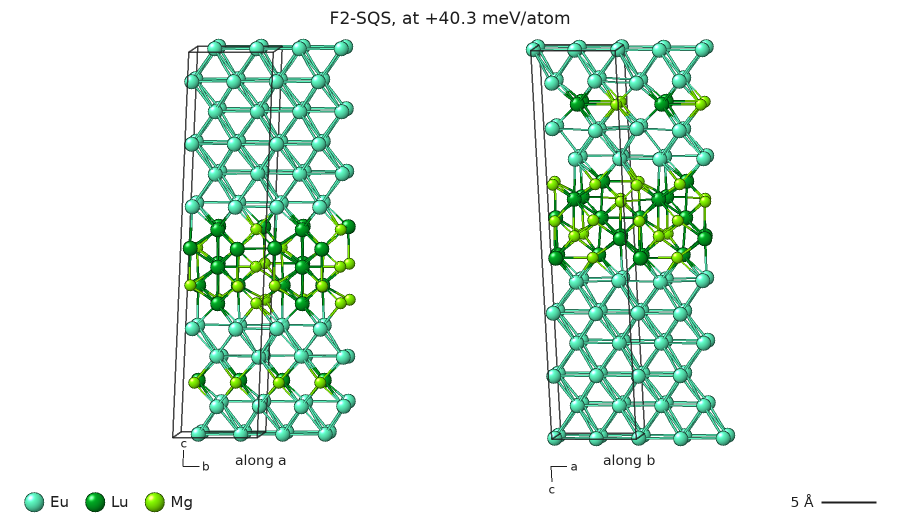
F2-SQS, at +40.3 meV/atom, seen along a (left) and along b (right), with its conventional cell outlined.

## Framework F3

Framework F3 was taken from state S6. In its cell of 60 atoms, Mg and Lu share sites, which gives 2704156 arrangements. With the shared sites taken as alike it has space group Ama2, and 4 symmetry operations map the cell on itself. 1013 distinct ones were relaxed. A lattice cluster expansion proposed most of them, by importance sampling, but every energy is the potential's own.

At 300 K, kT = 0.02585 eV. For F3, the 10 largest terms g exp(−ΔE/kT), with ΔE in eV for the cell of 60 atoms above its lowest ordering, and g the number of arrangements that an ordering stands for:
1 × exp(−0.0000/0.02585) = 1
2 × exp(−0.2075/0.02585) = 0.0006524
2 × exp(−0.2082/0.02585) = 0.000636
2 × exp(−0.2087/0.02585) = 0.0006228
2 × exp(−0.2087/0.02585) = 0.0006228
4 × exp(−0.2809/0.02585) = 7.635e-05
4 × exp(−0.2810/0.02585) = 7.617e-05
4 × exp(−0.2821/0.02585) = 7.289e-05
4 × exp(−0.2824/0.02585) = 7.221e-05
4 × exp(−0.2845/0.02585) = 6.643e-05
The other 1003 orderings add 8.459e-05.
Z = 1.003, so F = −kT ln Z = -0.0001 eV for the cell, or 0.00 meV/atom. The mean ΔE is 0.0007 eV, so S = ln Z + ⟨ΔE⟩/kT = 0.003 + 0.025 = 0.028 k for the cell, against ln 2704156 = 14.810 k for a random arrangement.

At 900 K, kT = 0.07756 eV. For F3, the 10 largest terms g exp(−ΔE/kT), with ΔE in eV for the cell of 60 atoms above its lowest ordering, and g the number of arrangements that an ordering stands for:
1 × exp(−0.0000/0.07756) = 1
2 × exp(−0.2075/0.07756) = 0.1377
2 × exp(−0.2082/0.07756) = 0.1365
2 × exp(−0.2087/0.07756) = 0.1356
2 × exp(−0.2087/0.07756) = 0.1356
4 × exp(−0.2809/0.07756) = 0.1069
4 × exp(−0.2810/0.07756) = 0.1068
4 × exp(−0.2821/0.07756) = 0.1053
4 × exp(−0.2824/0.07756) = 0.1049
4 × exp(−0.2845/0.07756) = 0.1021
The other 1003 orderings add 1.065.
Z = 3.136, so F = −kT ln Z = -0.0886 eV for the cell, or -1.48 meV/atom. The mean ΔE is 0.2482 eV, so S = ln Z + ⟨ΔE⟩/kT = 1.143 + 3.200 = 4.343 k for the cell, against ln 2704156 = 14.810 k for a random arrangement.

For F3 against temperature: the mean energy and the free energy of the arrangements (meV/atom above the lowest state, without vibrations), their entropy and heat capacity (k per atom), the lowest ordering's share, and the Warren–Cowley parameters of nearest shared sites (Mg-Lu), which are negative where unlike neighbours are commoner than by chance. Where the atoms' sizes differ much, that shell can miss the longer bonds, and since the parameters are normalised by the overall composition they can then pass their usual bounds. An ordering's symmetry copies count as arrangements here. A random arrangement's entropy is 0.247 k per atom.
100 K: E +1.3, F +1.3, S 0.000, C 0.000, lowest 100%, α 0.17
200 K: E +1.3, F +1.3, S 0.000, C 0.000, lowest 100%, α 0.17
300 K: E +1.4, F +1.3, S 0.000, C 0.004, lowest 100%, α 0.17
450 K: E +1.6, F +1.3, S 0.007, C 0.035, lowest 95%, α 0.16
600 K: E +2.4, F +1.1, S 0.024, C 0.091, lowest 77%, α 0.14
750 K: E +3.8, F +0.7, S 0.049, C 0.125, lowest 53%, α 0.12; 4.6% rests on samples worth 16 independent ones
900 K: E +5.5, F -0.1, S 0.072, C 0.132, lowest 32%, α 0.10; 12% rests on samples worth 29 independent ones
1050 K: E +7.2, F -1.2, S 0.093, C 0.132, lowest 18%, α 0.09; 23% rests on samples worth 48 independent ones
1200 K: E +8.9, F -2.5, S 0.110, C 0.133, lowest 11%, α 0.08; 36% rests on samples worth 72 independent ones
1500 K: E +12.3, F -5.8, S 0.140, C 0.132, lowest 3.7%, α 0.07; 58% rests on samples worth 128 independent ones
1800 K: E +15.6, F -9.7, S 0.163, C 0.122, lowest 1.4%, α 0.05; 74% rests on samples worth 177 independent ones

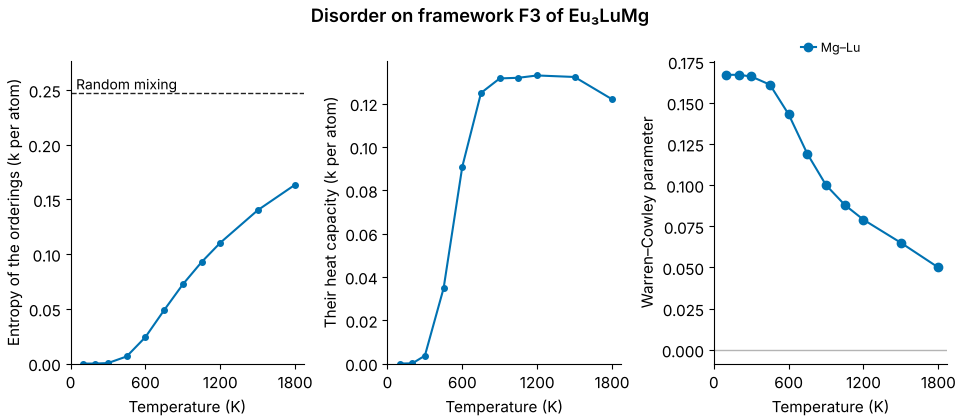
The orderings of framework F3 in equilibrium, without vibrations. Their entropy is 0.000 k per atom at 300 K and 0.072 at 900 K, against 0.247 for random mixing. A negative Warren–Cowley parameter means that unlike neighbours are commoner than by chance.

The lowest ordering of F3:
Ama2; a 5.562, b 5.790, c 69.143, α 90.0, β 90.0, γ 90.0
Eu 4b 0.750 0.250 0.463
Eu 4b 0.750 0.250 0.143
Eu 4b 0.750 0.750 0.102
Eu 4b 0.750 0.748 0.183
Eu 4b 0.750 0.750 0.021
Eu 4b 0.750 0.233 0.224
Eu 4b 0.750 0.250 0.062
Eu 4b 0.750 0.233 0.382
Eu 4b 0.750 0.748 0.423
Lu 4b 0.750 0.184 0.277
Lu 4b 0.750 0.185 0.328
Lu 4b 0.750 0.684 0.303
Mg 4b 0.750 0.750 0.492
Mg 4b 0.750 0.694 0.255
Mg 4b 0.750 0.694 0.351
Eu has 12 or 13 neighbours at 3.41–4.16 Å; Lu has 12 neighbours at 3.25–3.73 Å; Mg has 8 or 9 neighbours at 3.25–3.78 Å (uncounted ones from 3.57, among them Mg).
Volume 37.11 Å³/atom. Energy +1.3 meV/atom.

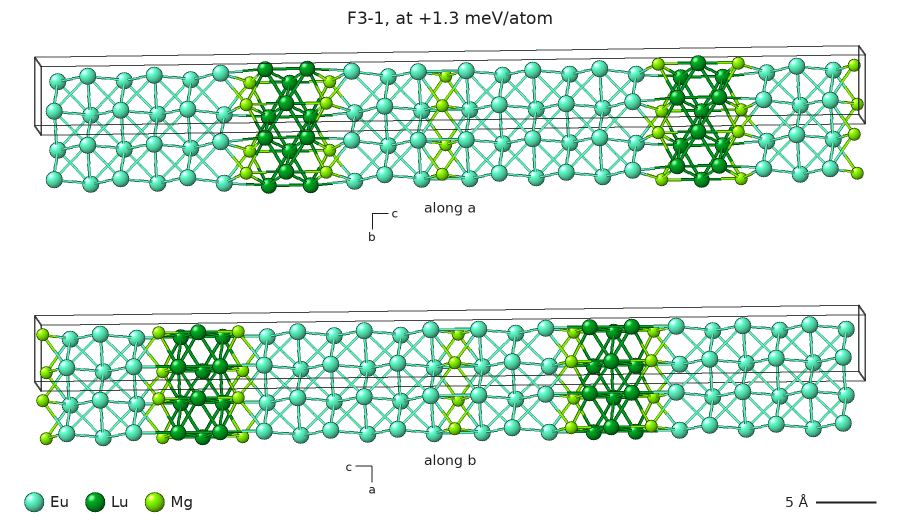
F3-1, at +1.3 meV/atom, seen along a (above) and along b (below), with its conventional cell outlined.

The special quasirandom structure of F3, relaxed:
P1; a 7.762, b 7.811, c 36.159, α 86.9, β 87.0, γ 89.7
Eu 0.983 0.724 0.081
Eu 0.822 0.572 0.714
Eu 0.052 0.802 0.794
Eu 0.090 0.840 0.632
Eu 0.014 0.757 0.951
Eu 0.857 0.606 0.551
Eu 0.783 0.529 0.874
Eu 0.934 0.692 0.232
Eu 0.711 0.456 0.157
Eu 0.984 0.236 0.075
Eu 0.322 0.572 0.714
Eu 0.053 0.301 0.794
Eu 0.090 0.343 0.633
Eu 0.012 0.265 0.956
Eu 0.366 0.607 0.553
Eu 0.283 0.528 0.874
Eu 0.947 0.190 0.236
Eu 0.215 0.458 0.158
Eu 0.482 0.237 0.074
Eu 0.322 0.070 0.713
Eu 0.552 0.301 0.794
Eu 0.592 0.341 0.634
Eu 0.512 0.265 0.957
Eu 0.354 0.110 0.556
Eu 0.282 0.034 0.875
Eu 0.449 0.186 0.239
Eu 0.215 0.965 0.156
Eu 0.481 0.724 0.080
Eu 0.822 0.070 0.713
Eu 0.552 0.802 0.794
Eu 0.592 0.840 0.632
Eu 0.514 0.757 0.951
Eu 0.863 0.120 0.553
Eu 0.782 0.034 0.875
Eu 0.449 0.697 0.237
Eu 0.712 0.965 0.155
Lu 0.129 0.872 0.489
Lu 0.862 0.613 0.446
Lu 0.142 0.882 0.395
Lu 0.924 0.185 0.346
Lu 0.171 0.451 0.297
Lu 0.246 0.975 0.016
Lu 0.406 0.156 0.342
Lu 0.152 0.899 0.300
Lu 0.750 0.975 0.016
Lu 0.621 0.904 0.490
Lu 0.443 0.667 0.344
Lu 0.658 0.927 0.397
Mg 0.750 0.514 0.016
Mg 0.882 0.641 0.351
Mg 0.687 0.426 0.296
Mg 0.245 0.514 0.015
Mg 0.144 0.389 0.491
Mg 0.915 0.172 0.442
Mg 0.166 0.429 0.392
Mg 0.603 0.344 0.490
Mg 0.357 0.155 0.440
Mg 0.633 0.372 0.396
Mg 0.412 0.628 0.443
Mg 0.704 0.926 0.300
Eu has 12 or 13 neighbours at 3.43–4.29 Å (uncounted ones from 3.98); Lu has 9 to 13 neighbours at 3.19–4.03 Å (uncounted ones from 3.44); Mg has 9 to 11 neighbours at 3.06–4.00 Å (uncounted ones from 3.38).
Volume 36.43 Å³/atom. Energy +41.3 meV/atom.

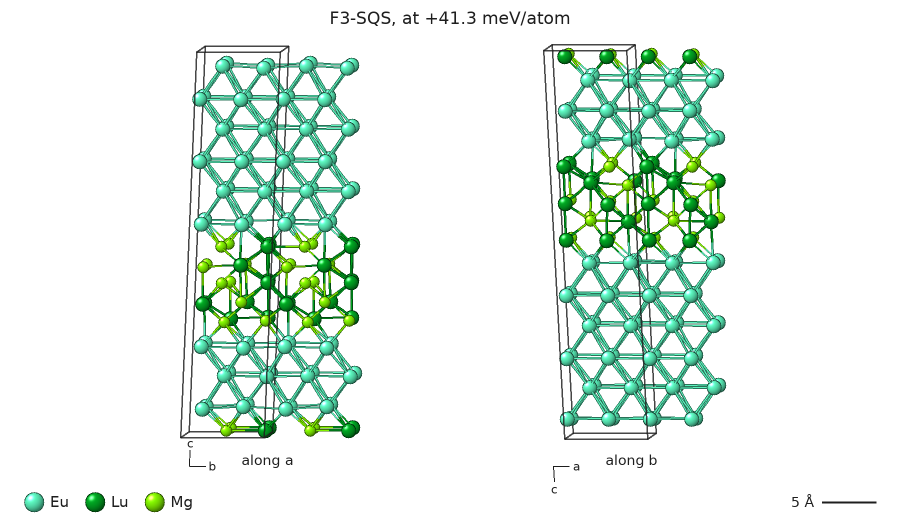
F3-SQS, at +41.3 meV/atom, seen along a (left) and along b (right), with its conventional cell outlined.

## Competing phases

73 phases of these elements were relaxed in the same potential. They are known or predicted structures, some with an element swapped. The lowest mixture of them with the composition Eu3LuMg, by shares of the atoms, with formation energies in eV per atom:
0.3000 of EuMg2 (P63/mmc), -0.1261
0.5000 of Eu (P63/mmc), 0.0000
0.2000 of Lu (P63/mmc), 0.0000
The mixture's formation energy is -0.0378 and that of the lowest state of Eu3LuMg is -0.0048 eV per atom, so the crystal lies 33.1 meV/atom above the mixture at 0 K, without zero-point energy. At 0 K in this potential, Eu3LuMg is unstable against decomposition into EuMg2, Eu and Lu. A competing phase that the list lacks would raise that height.

Other phases, with the space group that each started in, its formation energy in eV per atom and its height in meV per atom above that mixture's plane:
EuMg2 (Fd-3m) -0.123, +3
Eu (P63/mmc) 0.003, +3
Eu (Fm-3m) 0.006, +6
Eu4Mg (I4/mmm) -0.025, +13
EuMg (Pmma) -0.080, +14
EuMg (Pm-3m) -0.080, +14
EuMg (P4/mmm) -0.080, +14
Eu3Mg (P4/mmm) -0.033, +15
Lu (R-3m) 0.017, +17
Eu2Mg (I4/mmm) -0.046, +17
Lu2Mg (Cmcm) -0.043, +20
Eu5Mg (Cm) -0.008, +24
LuMg (Pm-3m) -0.062, +32
Eu2Mg (Cmcm) -0.026, +37
Eu3Mg (P63/mmc) -0.011, +37
Eu3Mg (Immm) -0.010, +38
Lu3Mg (P4/mmm) -0.009, +38
Lu2Mg (I4/mmm) -0.024, +39
Eu5Mg (P-62m) 0.014, +45
Eu5Mg (Amm2) 0.017, +49
Eu5Mg (R32) 0.018, +49
Lu2Mg (C2/m) -0.010, +53
Eu19Mg8 (Im-3m) -0.002, +54
Eu2Mg7 (Cmcm) -0.091, +57
EuLuMg2 (Fm-3m) -0.038, +57
Eu6Mg23 (Fm-3m) -0.083, +67
EuMg2 (P6/mmm) -0.057, +69
EuMg3 (Fm-3m) -0.073, +69
LuMg2 (P63/mmc) -0.053, +73
LuMg2 (Fd-3m) -0.051, +76
LuMg2 (P6/mmm) -0.040, +86
LuMg (C2/m) -0.006, +88
LuMg2 (I4/mmm) -0.028, +98
EuMg3 (P63/mmc) -0.042, +100
Lu3Mg4 (P63/m) -0.008, +100
LuMg3 (P63/mmc) -0.037, +105
EuMg5 (P6/mmm) -0.048, +110
EuMg5 (P-62m) -0.048, +110
LuMg3 (Pm-3m) -0.032, +110
LuMg3 (P4/mmm) -0.032, +110
LuMg3 (Fm-3m) -0.029, +112
EuMg4 (P63/mmc) -0.035, +116
Eu5Mg24 (I-43m) -0.039, +118
Eu2Mg17 (P63/mmc) -0.051, +118
Eu2Mg17 (R-3m) -0.051, +119
EuMg5 (P63/mmc) -0.039, +119
Lu (Im-3m) 0.122, +122
Lu5Mg24 (I-43m) -0.033, +123
EuMg3 (Pm-3m) -0.004, +138
Eu4Mg25 (R3m) -0.024, +139
Lu4Mg25 (R3m) -0.024, +139
Lu6Mg23 (Fm-3m) -0.010, +140
EuMg12 (I4/mmm) -0.035, +140
LuMg5 (Amm2) -0.015, +142
EuMg11 (I41/amd) -0.020, +154
LuMg5 (Cm) 0.003, +161
LuMg5 (P-62m) 0.009, +166
EuMg5 (Cm) 0.009, +167
LuMg5 (P-6m2) 0.020, +178
EuMg13 (Fm-3c) 0.009, +185
Mg (P63/mmc) 0.000, +189
Mg (P63/mmc) 0.006, +196
Lu2Mg17 (P63/mmc) 0.031, +200
Lu2Mg17 (R-3m) 0.031, +201
Mg (Im-3m) 0.029, +218
Mg (I4/mmm) 0.029, +218

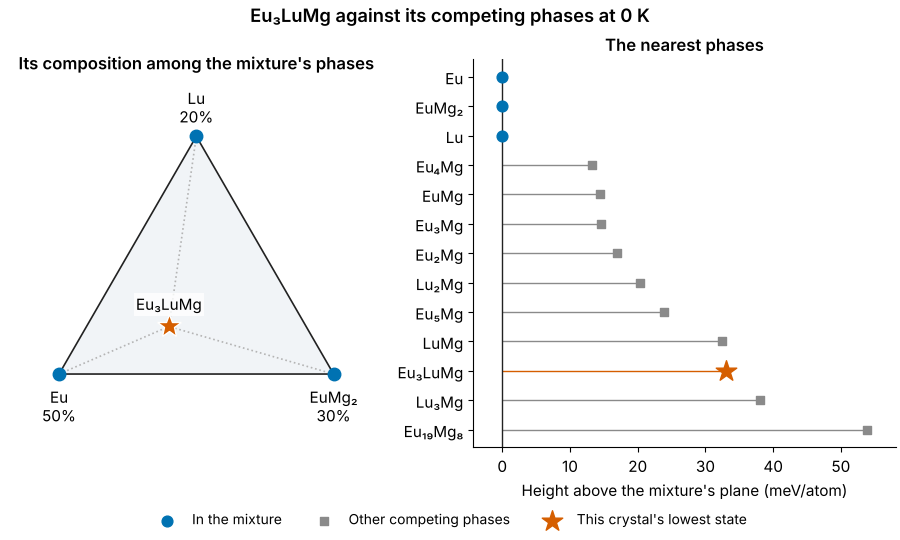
At 0 K the lowest state of Eu3LuMg lies 33.1 meV/atom above the lowest mixture of the competing phases that were tried, which by shares of the atoms is 50% Eu, 30% EuMg2 and 20% Lu. On the right, the lowest form of each nearby phase is set against a plane through the mixture's energies.

## The polymorphs against temperature

A polymorph is one ordered structure, or one framework with all its orderings, and states of nearly the same structure count as one. Its free energy is its static energy, with the free energy of its own orderings if it has any, plus harmonic vibrations, which for a framework are interpolated between those of up to three orderings. The symmetry copies of a framework's lowest ordering don't count as entropy in it. Polymorphs don't mix: at each temperature the crystal takes the one of lowest free energy. The harmonic estimate flatters floppy frameworks, above all when hot, and knows nothing of melting. Orderings are worked out for only a few frameworks at most, so any other polymorph has no entropy of mixing, and its free energy is an upper bound.

The polymorphs in order of free energy at 300 K, with the space group (at a tolerance of its own, so it can differ from the other tables') and the volume in Å³/atom of the lowest state, and the energy in meV per atom above the products: static, and then the free energy at 100, 300, 600 and 900 K:
S3, P1, 37.13: +33.7; +32.8, +31.1, +28.5, +26.0
F1, Aem2, 37.12: +33.1; +32.5, +31.2, +29.3, +27.1 (orderings of one framework)
S4, P1, 37.12: +33.8; +32.9, +31.2, +28.7, +26.1
S7, Ima2, 36.94: +34.8; +33.9, +32.2, +29.6, +26.9
F2, Aem2, 37.12: +34.2; +33.6, +32.4, +30.7, +29.0 (orderings of one framework)
F3, Ama2, 37.11: +34.4; +33.9, +32.7, +30.8, +27.6 (orderings of one framework)
S9, P2, 37.05: +35.9; +34.9, +32.8, +29.7, +26.6
S8, Pma2, 36.95: +35.5; +34.6, +32.9, +30.3, +27.3
S11, Ima2, 36.95: +36.0; +35.1, +33.4, +30.8, +28.2
S10, Pma2, 36.94: +36.0; +35.1, +33.5, +31.1, +28.6
S14, Pma2, 36.96: +36.2; +35.3, +33.6, +31.0, +28.4
S13, Pma2, 36.96: +36.2; +35.3, +33.6, +31.1, +28.6
S12, Pma2, 36.93: +36.1; +35.2, +33.6, +31.2, +28.7
S20, Ima2, 36.77: +36.5; +35.5, +33.7, +30.9, +28.0
S22, Ima2, 36.76: +36.9; +35.8, +33.9, +31.0, +28.1
S49, Cm, 36.67: +38.9; +37.6, +35.1, +31.2, +27.4
S50, Cm, 37.09: +39.0; +37.7, +35.3, +31.7, +28.1
S75, Pmm2, 36.70: +40.0; +38.4, +35.5, +31.1, +26.7
S184, I4mm, 36.75: +42.0; +40.3, +37.0, +31.9, +26.9

Would Eu3LuMg split into other compounds? At each temperature in K, its lowest polymorph, that polymorph's free energy in meV per atom above the products', so that it splits where this is positive, and the reaction:
0 (static): S1, +33.1; 2 Eu3LuMg → EuMg2 + 5 Eu + 2 Lu
100: F1, +32.5; 2 Eu3LuMg → EuMg2 + 5 Eu + 2 Lu
200: F1, +31.9; 2 Eu3LuMg → EuMg2 + 5 Eu + 2 Lu
300: S3, +31.1; 2 Eu3LuMg → EuMg2 + 5 Eu + 2 Lu
450: S3, +29.8; 2 Eu3LuMg → EuMg2 + 5 Eu + 2 Lu
600: S3, +28.5; 2 Eu3LuMg → EuMg2 + 5 Eu + 2 Lu
750: S3, +27.3; 2 Eu3LuMg → EuMg2 + 5 Eu + 2 Lu
900: S3, +26.0; 2 Eu3LuMg → EuMg2 + 5 Eu + 2 Lu

In this potential, at 100, 200, 300, 450, 600, 750 and 900 K Eu3LuMg is unstable, and would split into Eu, EuMg2 and Lu. The products are the lowest mixture of the competing phases at each temperature, as ordered harmonic solids or ideal gases at 1 bar. There are no liquids, so a temperature at which a gas appears is rough. They form no solid solutions, which flatters a hot crystal. Nothing here says how fast it would split.

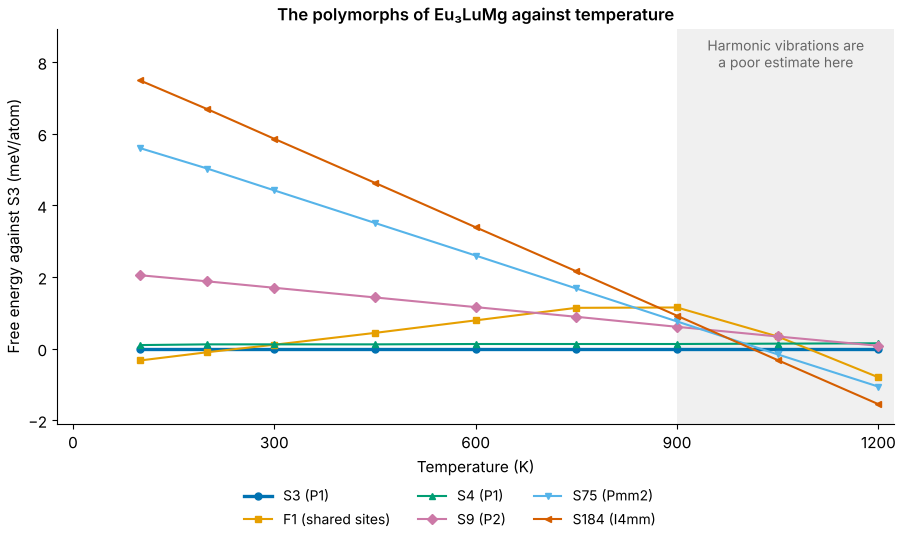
The free energies of the 6 polymorphs that come nearest to the lowest at some temperature up to 900 K, each with harmonic vibrations and any orderings of its own. The lowest is F1 from 100 to 200 K and S3 from 300 to 900 K. The next is F1 at 300 K, 0.1 meV/atom higher, and S4 at 900 K, 0.1 meV/atom higher.

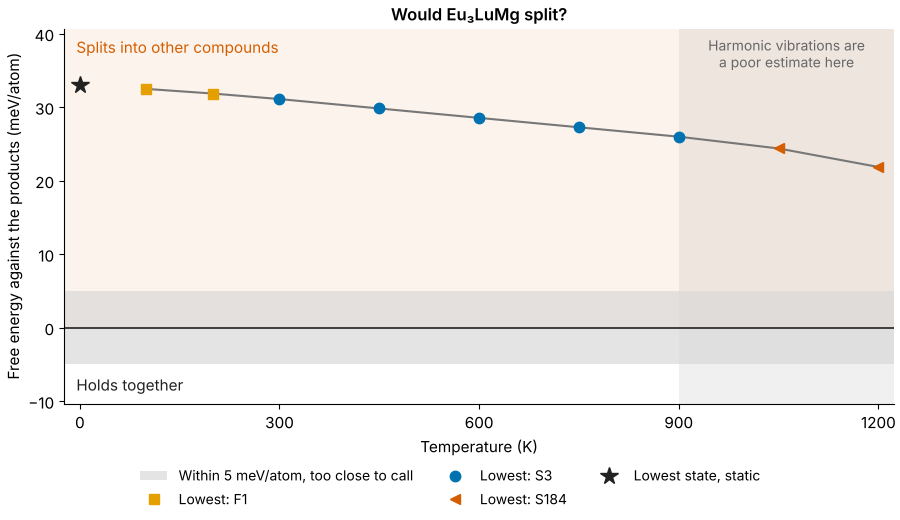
The free energy of the lowest polymorph against the lowest products at each temperature, in the learned potential with harmonic vibrations on both sides. It lies at +31.1 meV/atom at 300 K and +26.0 at 900 K. The products are Eu, EuMg2 and Lu at 300 K, and the same at 900 K. They form no solid solutions, and nothing is allowed to melt.
